# The electronic structure of BaSrV3PbO9, state by state (part 1 of 2)

The nominal charges in BaSrV3PbO9 are Ba +2, Sr +2, V +4, Pb +2 and O -2. A search with a learned interatomic potential found its low states, of which a few were chosen to stand for the rest. The states were relaxed in DFT (VASP 6.6.1, r²SCAN+rVV10, PAW, a cutoff of 600 eV, no spin-orbit coupling and no U), keeping their symmetry. They were picked by the potential's energies, as the lowest states of the close polymorphs and of some unlike ones, with samples of the orderings, so some low states are left out. The relaxations used a coarser k-mesh than the final energies and bands. Spins started parallel, so other magnetic orders weren't tried here. A structure is given by its space group, its conventional cell in Å and degrees, and one atom of each site, with its Wyckoff position and fractional coordinates. Wave vectors and meshes refer to the primitive cell that was calculated, which isn't always the one printed. An atom's neighbours are those within 1.2 times the distance of its nearest, with each distance scaled by the two atoms' covalent radii, and any within the sum of those radii.

F1-1, one ordering of polymorph F1, has 30 atoms in the cell that was calculated.
Its relaxation, from the learned potential's structure, with the volume in Å³/atom, the pressure in GPa, the largest force in eV/Å and the energy in meV/atom above the last step's:
11.524 +1.30 0.293 +3.38
11.602 +0.64 0.327 +2.95
11.660 -0.47 0.190 +2.56
11.635 +0.04 0.263 +1.82
11.623 +0.27 0.084 +1.39
11.623 -0.19 0.153 +2.60
11.608 +0.04 0.065 +2.24
11.610 -0.01 0.009 +2.17
11.610 +0.39 0.132 +0.19
11.625 +0.04 0.073 +0.02
11.631 -0.06 0.014 0.00
Relaxed:
P4/mmm; a 3.872, b 3.872, c 23.275, α 90.0, β 90.0, γ 90.0
Ba 2g 0.000 0.000 0.251
Sr 2g 0.000 0.000 0.419
V 1c 0.500 0.500 0.000
V 2h 0.500 0.500 0.166
V 2h 0.500 0.500 0.337
V 1d 0.500 0.500 0.500
Pb 2g 0.000 0.000 0.917
O 2f 0.000 0.500 0.000
O 2h 0.500 0.500 0.918
O 4i 0.500 0.000 0.338
O 4i 0.000 0.500 0.165
O 2e 0.500 0.000 0.500
O 2h 0.500 0.500 0.252
O 2h 0.500 0.500 0.419
Ba has 12 O at 2.74–2.80 Å; Sr has 12 O at 2.69–2.74 Å; V has 6 O at 1.88–1.99 Å; Pb has 12 O at 2.73–2.74 Å.
By those neighbours, the Ba polyhedra share corners and faces with one another and form sheets; the Sr polyhedra share corners and faces with one another and form sheets; the V polyhedra share corners with one another and form a three-dimensional network; the Pb polyhedra share corners and faces with one another and form sheets. All the bonds between cations and anions together form a three-dimensional network.

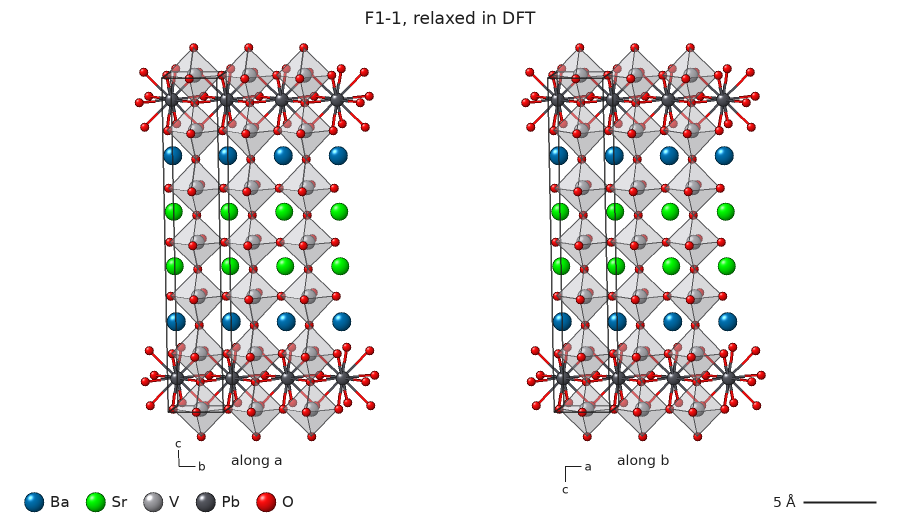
F1-1, relaxed in DFT, seen along a (left) and along b (right), with its conventional cell outlined. Polyhedra are drawn round V, and the bonds of Ba and Sr are left out.

Volume 11.63 Å³/atom. Energy +0.6 meV/atom above DFT's lowest, where the learned potential had +2.7 above its own lowest of these.
On the final k-mesh, 9×9×2, the largest force is 0.018 eV/Å.
It is a metal, with 0.304 states per eV and atom at the Fermi level (0.298 up and 0.005 down), whose weight in the atoms' spheres is 78% V d and 20% O p.
The net moment's size is 6.00 μB for the 30 atoms, with O -0.07 to 0.00 and V 0.84 to 1.02 in the atoms' spheres.
The relaxation and the bands in r²SCAN+rVV10 took 105.63 CPU core-hours.
The bands nearest the Fermi level, in eV from it, for the up spin:
Γ: -0.76 -0.76 -0.02 -0.02 0.17 0.17 0.49 0.49
X: 0.49 0.50 0.50 0.51 0.52 0.66 0.73 1.01
M: 0.78 0.78 0.83 0.95 0.98 1.00 1.00 1.12
Z: -0.34 -0.34 -0.33 -0.33 0.30 0.30 0.45 0.45
R: 0.50 0.50 0.51 0.51 0.52 0.62 0.76 1.01
A: 0.80 0.80 0.84 0.92 0.99 0.99 1.01 1.12
0.5 of the way from Γ to X: -0.19 -0.18 -0.04 0.18 0.18 0.43 0.47 0.64
0.5 of the way from X to M: 0.60 0.65 0.67 0.68 0.68 0.72 0.80 0.88
0.5 of the way from M to Γ: 0.19 0.20 0.26 0.30 0.32 0.39 0.60 0.62
0.5 of the way from Γ to Z: -0.56 -0.56 -0.14 -0.14 0.24 0.24 0.47 0.47
0.5 of the way from Z to R: -0.25 -0.25 -0.01 0.04 0.31 0.43 0.50 0.61
0.5 of the way from R to A: 0.58 0.62 0.66 0.66 0.71 0.75 0.79 0.87
0.5 of the way from A to Z: 0.08 0.14 0.19 0.25 0.43 0.50 0.56 0.60
0.5 of the way from X to R: 0.50 0.50 0.50 0.51 0.52 0.64 0.75 1.01
0.5 of the way from M to A: 0.79 0.79 0.83 0.94 0.99 0.99 1.00 1.12
The bands nearest the Fermi level, in eV from it, for the down spin:
Γ: -2.51 -2.38 -2.38 -1.89 0.13 0.22 0.22 0.23
X: -2.43 -2.21 -2.11 -1.66 0.31 0.70 0.87 1.57
M: -2.08 -2.08 -2.07 -2.05 1.87 1.87 1.91 1.91
Z: -2.48 -2.40 -2.40 -1.91 0.13 0.23 0.25 0.30
R: -2.32 -2.18 -2.15 -1.66 0.41 0.48 1.20 1.22
A: -2.12 -2.12 -2.07 -2.05 1.86 1.86 1.91 1.91
0.5 of the way from Γ to X: -2.71 -2.67 -2.33 -2.07 0.26 0.68 0.82 1.09
0.5 of the way from X to M: -2.38 -2.35 -2.31 -2.09 1.16 1.31 1.40 1.73
0.5 of the way from M to Γ: -2.65 -2.57 -2.56 -2.47 1.08 1.19 1.27 1.33
0.5 of the way from Γ to Z: -2.50 -2.39 -2.39 -1.90 0.13 0.23 0.25 0.25
0.5 of the way from Z to R: -2.74 -2.69 -2.33 -2.07 0.35 0.46 1.07 1.11
0.5 of the way from R to A: -2.58 -2.36 -2.17 -2.14 1.17 1.26 1.55 1.57
0.5 of the way from A to Z: -2.68 -2.57 -2.56 -2.47 1.09 1.20 1.22 1.29
0.5 of the way from X to R: -2.35 -2.20 -2.12 -1.66 0.34 0.59 1.01 1.41
0.5 of the way from M to A: -2.09 -2.09 -2.07 -2.05 1.87 1.87 1.91 1.91
The density of states per eV and atom, smeared by 0.1 eV, against the energy in eV from the Fermi level. An orbital's share counts only what lies in the atoms' spheres. Energies with no states are left out. Columns: total, O p, V d, Pb p, up, down.
-8.0: 0.01 0.00 0.00 0.00 0.01 0.01
-7.2: 0.05 0.02 0.00 0.00 0.04 0.01
-7.0: 0.27 0.15 0.03 0.00 0.19 0.09
-6.8: 0.64 0.34 0.09 0.00 0.36 0.28
-6.6: 0.64 0.34 0.11 0.00 0.32 0.32
-6.4: 0.72 0.38 0.13 0.01 0.38 0.35
-6.2: 0.72 0.38 0.12 0.01 0.36 0.36
-6.0: 0.75 0.39 0.10 0.01 0.38 0.37
-5.8: 0.80 0.42 0.09 0.01 0.40 0.39
-5.6: 0.83 0.45 0.09 0.01 0.43 0.40
-5.4: 0.99 0.55 0.10 0.01 0.50 0.49
-5.2: 0.93 0.52 0.08 0.00 0.46 0.47
-5.0: 0.83 0.45 0.07 0.00 0.42 0.40
-4.8: 0.65 0.35 0.06 0.00 0.30 0.35
-4.6: 0.54 0.29 0.06 0.00 0.28 0.26
-4.4: 0.55 0.31 0.05 0.00 0.26 0.29
-4.2: 0.49 0.28 0.04 0.00 0.22 0.28
-4.0: 0.49 0.29 0.04 0.00 0.23 0.26
-3.8: 0.49 0.30 0.03 0.00 0.23 0.27
-3.6: 0.59 0.37 0.03 0.00 0.30 0.30
-3.4: 0.94 0.62 0.04 0.00 0.43 0.51
-3.2: 1.00 0.68 0.04 0.00 0.48 0.51
-3.0: 1.03 0.73 0.04 0.00 0.50 0.53
-2.8: 1.03 0.73 0.03 0.00 0.52 0.51
-2.6: 0.65 0.46 0.02 0.00 0.33 0.33
-2.4: 0.64 0.47 0.01 0.00 0.31 0.33
-2.2: 0.47 0.35 0.01 0.00 0.24 0.23
-2.0: 0.20 0.14 0.00 0.00 0.12 0.07
-1.8: 0.04 0.03 0.00 0.00 0.02 0.02
-1.6: 0.01 0.00 0.01 0.00 0.01 0.00
-1.4: 0.03 0.00 0.02 0.00 0.03 0.00
-1.2: 0.07 0.01 0.05 0.00 0.07 0.00
-1.0: 0.13 0.01 0.09 0.00 0.13 0.00
-0.8: 0.10 0.01 0.07 0.00 0.10 0.00
-0.6: 0.12 0.02 0.08 0.00 0.12 0.00
-0.4: 0.25 0.04 0.17 0.00 0.25 0.00
-0.2: 0.18 0.03 0.12 0.00 0.18 0.00
0.0: 0.30 0.05 0.21 0.00 0.30 0.00
0.2: 0.47 0.08 0.32 0.00 0.44 0.03
0.4: 0.71 0.12 0.50 0.00 0.61 0.09
0.6: 0.60 0.09 0.42 0.00 0.46 0.14
0.8: 0.33 0.05 0.24 0.00 0.22 0.11
1.0: 0.27 0.03 0.20 0.00 0.07 0.20
1.2: 0.26 0.02 0.19 0.00 0.03 0.23
1.4: 0.26 0.02 0.20 0.00 0.05 0.21
1.6: 0.48 0.05 0.36 0.00 0.08 0.40
1.8: 0.64 0.07 0.49 0.00 0.11 0.53
2.0: 0.68 0.07 0.52 0.00 0.10 0.59
2.2: 0.56 0.05 0.43 0.00 0.13 0.42
2.4: 0.41 0.04 0.32 0.00 0.11 0.30
2.6: 0.27 0.03 0.20 0.00 0.11 0.16
2.8: 0.26 0.03 0.18 0.01 0.10 0.15
3.0: 0.19 0.02 0.12 0.01 0.07 0.13
3.2: 0.23 0.03 0.15 0.01 0.10 0.13
3.4: 0.22 0.03 0.12 0.02 0.12 0.10
3.6: 0.25 0.04 0.11 0.04 0.15 0.10
3.8: 0.27 0.05 0.15 0.02 0.14 0.13
4.0: 0.30 0.06 0.14 0.04 0.15 0.14
4.2: 0.31 0.06 0.13 0.05 0.13 0.17
4.4: 0.38 0.07 0.16 0.05 0.18 0.20
4.6: 0.44 0.08 0.13 0.08 0.24 0.20
4.8: 0.36 0.07 0.11 0.07 0.16 0.19
5.0: 0.42 0.09 0.17 0.05 0.21 0.21
5.2: 0.44 0.08 0.09 0.10 0.21 0.23

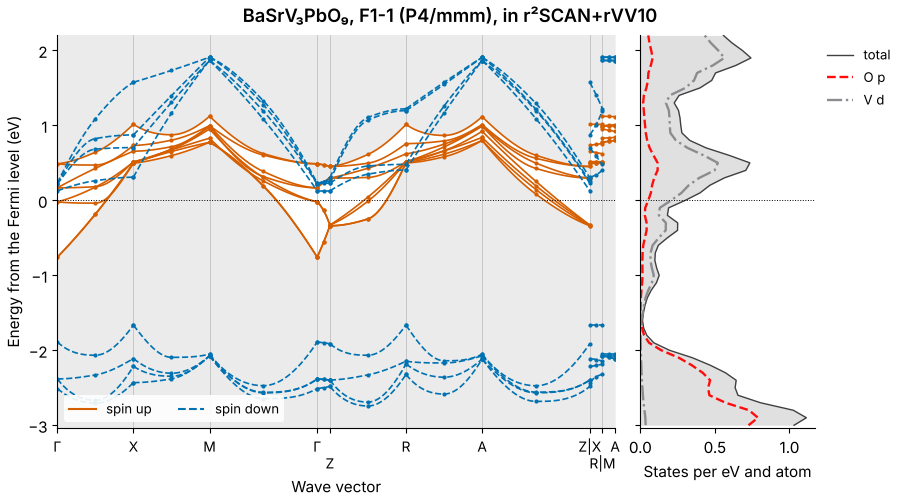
Bands and density of states of F1-1, in its cell of 30 atoms. It is a metal. Dots are calculated levels and lines join them in order of energy; only 8 bands round the Fermi level were kept for each spin, and any others lie in the grey areas.

F1-1066, an ordering of polymorph F1, has 60 atoms in the cell that was calculated.
Its relaxation, from the learned potential's structure, with the volume in Å³/atom, the pressure in GPa, the largest force in eV/Å and the energy in meV/atom above the last step's:
11.532 +1.70 0.097 +0.77
11.627 +0.20 0.370 +1.09
11.532 +1.70 0.097 +0.77
11.627 +0.20 0.370 +1.09
11.736 -1.55 0.395 +2.12
11.668 -0.63 0.175 +0.42
11.657 -0.42 0.157 +0.26
11.622 +0.14 0.032 +0.02
11.631 -0.02 0.017 0.00
Relaxed:
P4mm; a 5.487, b 5.487, c 23.175, α 90.0, β 90.0, γ 90.0
Ba 1b 0.500 0.500 0.751
Ba 1a 0.000 0.000 0.581
Ba 1a 0.000 0.000 0.751
Ba 1a 0.000 0.000 0.920
Sr 1b 0.500 0.500 0.920
Sr 1b 0.500 0.500 0.085
Sr 1b 0.500 0.500 0.251
Sr 1a 0.000 0.000 0.414
V 2c 0.500 0.000 0.333
V 2c 0.500 0.000 0.497
V 2c 0.500 0.000 0.666
V 2c 0.000 0.500 0.836
V 2c 0.000 0.500 0.003
V 2c 0.000 0.500 0.168
Pb 1b 0.500 0.500 0.582
Pb 1b 0.500 0.500 0.417
Pb 1a 0.000 0.000 0.086
Pb 1a 0.000 0.000 0.250
O 4d 0.751 0.751 0.332
O 2c 0.000 0.500 0.250
O 4d 0.749 0.251 0.665
O 4d 0.750 0.750 0.495
O 2c 0.000 0.500 0.414
O 4d 0.748 0.252 0.837
O 2c 0.000 0.500 0.580
O 4d 0.746 0.254 0.004
O 2c 0.000 0.500 0.751
O 4d 0.748 0.252 0.168
O 2c 0.000 0.500 0.921
O 2c 0.000 0.500 0.085
Ba has 12 O at 2.74–2.79 Å; Sr has 12 O at 2.69–2.74 Å; V has 6 O at 1.89–1.98 Å; Pb has 12 O at 2.67–2.80 Å.
By those neighbours, the Ba polyhedra share corners and faces with one another and form sheets; the Sr polyhedra share corners and faces with one another and form sheets; the V polyhedra share corners with one another and form a three-dimensional network; the Pb polyhedra share corners and faces with one another and form sheets. All the bonds between cations and anions together form a three-dimensional network.

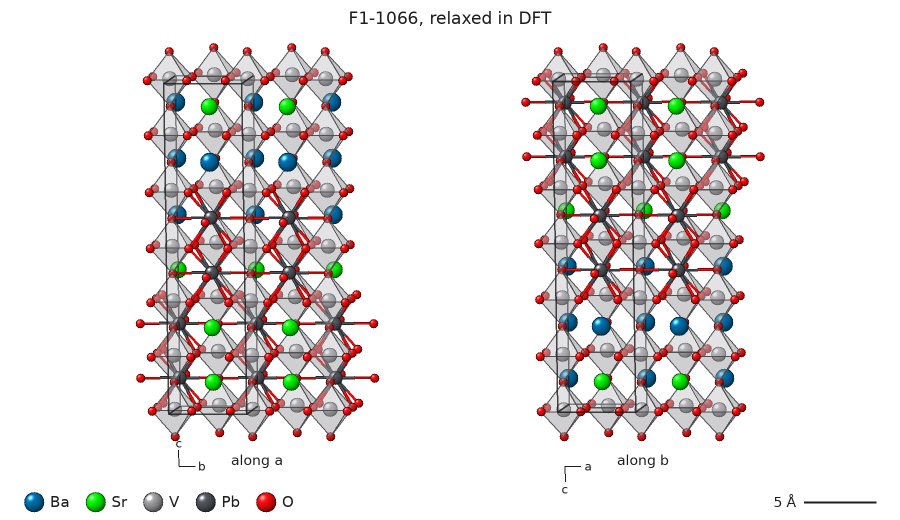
F1-1066, relaxed in DFT, seen along a (left) and along b (right), with its conventional cell outlined. Polyhedra are drawn round V, and the bonds of Ba and Sr are left out.

Volume 11.63 Å³/atom. Energy +1.8 meV/atom above DFT's lowest, where the learned potential had +5.5 above its own lowest of these.
On the final k-mesh, 6×6×2, the largest force is 0.035 eV/Å.
It is a metal, with 0.297 states per eV and atom at the Fermi level (0.293 up and 0.004 down), whose weight in the atoms' spheres is 78% V d and 20% O p.
The net moment's size is 12.00 μB for the 60 atoms, with O -0.06 to -0.01 and V 0.92 to 1.07 in the atoms' spheres.
The relaxation and the bands in r²SCAN+rVV10 took 215.53 CPU core-hours.
The density of states per eV and atom, smeared by 0.1 eV, against the energy in eV from the Fermi level. An orbital's share counts only what lies in the atoms' spheres. Energies with no states are left out. Columns: total, O p, V d, Pb p, up, down.
-7.2: 0.04 0.02 0.00 0.00 0.03 0.01
-7.0: 0.25 0.14 0.03 0.00 0.17 0.08
-6.8: 0.53 0.29 0.07 0.00 0.29 0.24
-6.6: 0.69 0.36 0.11 0.01 0.37 0.32
-6.4: 0.80 0.42 0.13 0.01 0.42 0.38
-6.2: 0.83 0.43 0.13 0.01 0.39 0.43
-6.0: 0.69 0.36 0.10 0.01 0.33 0.36
-5.8: 0.74 0.39 0.09 0.01 0.38 0.36
-5.6: 0.85 0.46 0.10 0.01 0.44 0.42
-5.4: 0.87 0.48 0.08 0.01 0.44 0.44
-5.2: 0.92 0.52 0.08 0.00 0.47 0.45
-5.0: 0.89 0.49 0.08 0.00 0.46 0.43
-4.8: 0.70 0.38 0.07 0.00 0.33 0.37
-4.6: 0.58 0.31 0.06 0.00 0.29 0.29
-4.4: 0.57 0.31 0.06 0.00 0.28 0.30
-4.2: 0.52 0.30 0.05 0.00 0.22 0.30
-4.0: 0.50 0.30 0.04 0.00 0.22 0.27
-3.8: 0.51 0.32 0.03 0.00 0.24 0.27
-3.6: 0.57 0.36 0.03 0.00 0.27 0.30
-3.4: 0.74 0.49 0.03 0.00 0.35 0.39
-3.2: 1.06 0.73 0.04 0.00 0.51 0.55
-3.0: 1.10 0.77 0.04 0.00 0.54 0.56
-2.8: 0.91 0.64 0.03 0.00 0.45 0.46
-2.6: 0.77 0.55 0.02 0.00 0.39 0.38
-2.4: 0.65 0.47 0.01 0.00 0.31 0.34
-2.2: 0.50 0.37 0.01 0.00 0.26 0.25
-2.0: 0.17 0.13 0.00 0.00 0.11 0.06
-1.8: 0.03 0.02 0.00 0.00 0.01 0.01
-1.6: 0.01 0.00 0.01 0.00 0.01 0.00
-1.4: 0.03 0.00 0.02 0.00 0.03 0.00
-1.2: 0.09 0.01 0.06 0.00 0.09 0.00
-1.0: 0.08 0.01 0.06 0.00 0.08 0.00
-0.8: 0.14 0.02 0.10 0.00 0.14 0.00
-0.6: 0.12 0.02 0.08 0.00 0.12 0.00
-0.4: 0.19 0.03 0.13 0.00 0.19 0.00
-0.2: 0.24 0.04 0.16 0.00 0.24 0.00
0.0: 0.28 0.05 0.19 0.00 0.27 0.00
0.2: 0.45 0.08 0.31 0.00 0.43 0.02
0.4: 0.71 0.12 0.50 0.00 0.62 0.09
0.6: 0.60 0.09 0.42 0.00 0.48 0.11
0.8: 0.40 0.05 0.29 0.00 0.24 0.16
1.0: 0.18 0.02 0.13 0.00 0.05 0.14
1.2: 0.28 0.03 0.21 0.00 0.02 0.26
1.4: 0.24 0.02 0.19 0.00 0.05 0.20
1.6: 0.49 0.05 0.37 0.00 0.11 0.38
1.8: 0.61 0.07 0.46 0.00 0.09 0.52
2.0: 0.73 0.08 0.56 0.00 0.10 0.63
2.2: 0.60 0.05 0.46 0.00 0.13 0.46
2.4: 0.39 0.04 0.30 0.00 0.13 0.26
2.6: 0.24 0.02 0.18 0.00 0.10 0.14
2.8: 0.20 0.02 0.15 0.00 0.06 0.14
3.0: 0.24 0.03 0.18 0.00 0.09 0.15
3.2: 0.17 0.02 0.11 0.00 0.10 0.07
3.4: 0.18 0.03 0.10 0.02 0.08 0.10
3.6: 0.32 0.05 0.17 0.03 0.17 0.15
3.8: 0.28 0.05 0.10 0.06 0.16 0.13
4.0: 0.41 0.07 0.15 0.08 0.21 0.21
4.2: 0.38 0.07 0.12 0.08 0.17 0.21
4.4: 0.48 0.09 0.15 0.09 0.24 0.24
4.6: 0.46 0.10 0.15 0.09 0.24 0.22
4.8: 0.34 0.07 0.10 0.06 0.16 0.18
5.0: 0.44 0.10 0.16 0.07 0.19 0.25
5.2: 0.40 0.09 0.11 0.07 0.22 0.18
5.4: 0.37 0.09 0.10 0.06 0.18 0.20
5.6: 0.29 0.06 0.09 0.04 0.12 0.17
5.8: 0.18 0.03 0.05 0.01 0.06 0.12

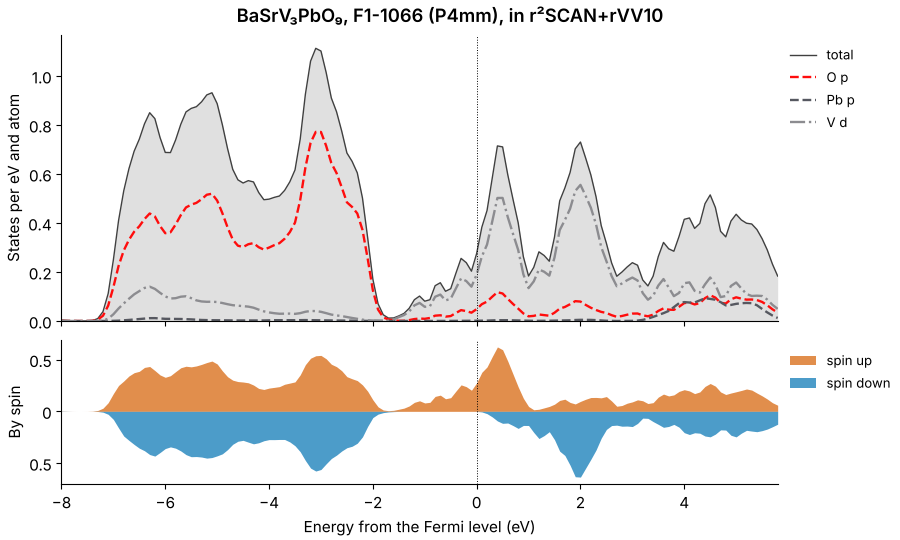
Density of states of F1-1066, smeared by 0.1 eV. It is a metal. No bands along a path were calculated for this cell of 60 atoms.

F1-114, an ordering of polymorph F1, has 60 atoms in the cell that was calculated.
Its relaxation, from the learned potential's structure, with the volume in Å³/atom, the pressure in GPa, the largest force in eV/Å and the energy in meV/atom above the last step's:
11.527 +1.73 0.102 +0.79
11.527 +1.73 0.102 +0.79
11.623 +0.14 0.142 +0.26
11.668 -0.67 0.161 +0.30
11.640 -0.22 0.202 +0.34
11.625 +0.09 0.095 +0.14
11.632 -0.11 0.042 +0.01
11.628 -0.06 0.075 +0.05
11.624 0.00 0.012 0.00
Relaxed:
P4mm; a 5.482, b 5.482, c 23.212, α 90.0, β 90.0, γ 90.0
Ba 1a 0.000 0.000 0.249
Ba 1a 0.000 0.000 0.419
Ba 1b 0.500 0.500 0.750
Ba 1a 0.000 0.000 0.918
Sr 1b 0.500 0.500 0.084
Sr 1a 0.000 0.000 0.585
Sr 1a 0.000 0.000 0.084
Sr 1b 0.500 0.500 0.583
V 2c 0.500 0.000 0.165
V 2c 0.500 0.000 0.334
V 2c 0.500 0.000 0.502
V 2c 0.500 0.000 0.665
V 2c 0.500 0.000 0.834
V 2c 0.500 0.000 0.002
Pb 1a 0.000 0.000 0.750
Pb 1b 0.500 0.500 0.918
Pb 1b 0.500 0.500 0.251
Pb 1b 0.500 0.500 0.417
O 4d 0.749 0.251 0.164
O 2c 0.500 0.000 0.084
O 4d 0.747 0.253 0.334
O 2c 0.500 0.000 0.249
O 4d 0.749 0.251 0.504
O 2c 0.500 0.000 0.419
O 4d 0.751 0.249 0.664
O 2c 0.500 0.000 0.584
O 4d 0.750 0.250 0.834
O 2c 0.500 0.000 0.749
O 4d 0.749 0.251 0.004
O 2c 0.500 0.000 0.919
Ba has 12 O at 2.74–2.78 Å; Sr has 12 O at 2.67–2.74 Å; V has 6 O at 1.89–1.97 Å; Pb has 12 O at 2.72–2.79 Å.
By those neighbours, the Ba polyhedra share corners and faces with one another and form sheets; the Sr polyhedra share corners and faces with one another and form sheets; the V polyhedra share corners with one another and form a three-dimensional network; the Pb polyhedra share corners and faces with one another and form sheets. All the bonds between cations and anions together form a three-dimensional network.

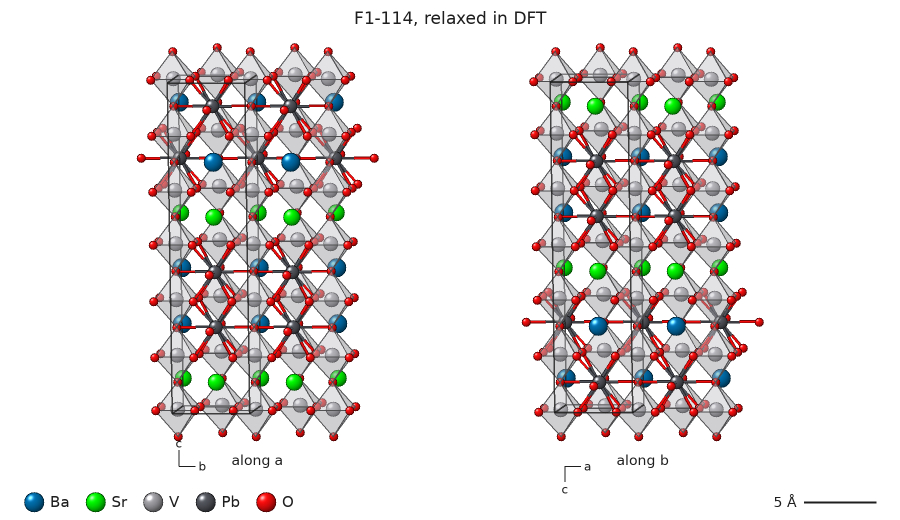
F1-114, relaxed in DFT, seen along a (left) and along b (right), with its conventional cell outlined. Polyhedra are drawn round V, and the bonds of Ba and Sr are left out.

Volume 11.62 Å³/atom. Energy +0.2 meV/atom above DFT's lowest, where the learned potential had +4.1 above its own lowest of these.
On the final k-mesh, 6×6×2, the largest force is 0.018 eV/Å.
It is a metal, with 0.284 states per eV and atom at the Fermi level (0.280 up and 0.004 down), whose weight in the atoms' spheres is 78% V d and 20% O p.
The net moment's size is 12.00 μB for the 60 atoms, with O -0.06 to -0.01 and V 0.89 to 1.14 in the atoms' spheres.
The relaxation and the bands in r²SCAN+rVV10 took 279.03 CPU core-hours.
The density of states per eV and atom, smeared by 0.1 eV, against the energy in eV from the Fermi level. An orbital's share counts only what lies in the atoms' spheres. Energies with no states are left out. Columns: total, O p, V d, Pb p, up, down.
-7.2: 0.03 0.02 0.00 0.00 0.02 0.01
-7.0: 0.20 0.11 0.02 0.00 0.14 0.06
-6.8: 0.54 0.30 0.07 0.00 0.31 0.23
-6.6: 0.64 0.34 0.11 0.00 0.33 0.31
-6.4: 0.81 0.42 0.15 0.01 0.45 0.37
-6.2: 0.86 0.44 0.13 0.01 0.42 0.45
-6.0: 0.75 0.39 0.10 0.01 0.36 0.39
-5.8: 0.75 0.40 0.09 0.01 0.37 0.38
-5.6: 0.83 0.45 0.10 0.01 0.44 0.39
-5.4: 0.93 0.51 0.09 0.01 0.47 0.46
-5.2: 0.95 0.53 0.08 0.00 0.48 0.47
-5.0: 0.87 0.48 0.07 0.00 0.42 0.45
-4.8: 0.64 0.35 0.06 0.00 0.31 0.33
-4.6: 0.51 0.28 0.05 0.00 0.26 0.25
-4.4: 0.56 0.30 0.06 0.00 0.30 0.26
-4.2: 0.57 0.33 0.05 0.00 0.24 0.33
-4.0: 0.49 0.29 0.04 0.00 0.21 0.28
-3.8: 0.48 0.30 0.03 0.00 0.22 0.26
-3.6: 0.61 0.39 0.03 0.00 0.29 0.32
-3.4: 0.79 0.53 0.03 0.00 0.38 0.41
-3.2: 1.05 0.72 0.04 0.00 0.51 0.54
-3.0: 1.05 0.74 0.04 0.00 0.51 0.54
-2.8: 0.94 0.67 0.03 0.00 0.46 0.48
-2.6: 0.78 0.55 0.02 0.00 0.39 0.39
-2.4: 0.65 0.46 0.01 0.00 0.31 0.34
-2.2: 0.49 0.37 0.00 0.00 0.25 0.24
-2.0: 0.18 0.13 0.00 0.00 0.12 0.07
-1.8: 0.02 0.01 0.00 0.00 0.01 0.01
-1.6: 0.01 0.00 0.01 0.00 0.01 0.00
-1.4: 0.03 0.00 0.02 0.00 0.03 0.00
-1.2: 0.09 0.01 0.06 0.00 0.09 0.00
-1.0: 0.08 0.01 0.06 0.00 0.08 0.00
-0.8: 0.14 0.02 0.10 0.00 0.14 0.00
-0.6: 0.12 0.02 0.08 0.00 0.12 0.00
-0.4: 0.19 0.03 0.13 0.00 0.19 0.00
-0.2: 0.24 0.04 0.17 0.00 0.24 0.00
0.0: 0.26 0.05 0.18 0.00 0.26 0.00
0.2: 0.42 0.07 0.29 0.00 0.39 0.02
0.4: 0.75 0.13 0.53 0.00 0.65 0.10
0.6: 0.62 0.09 0.44 0.00 0.51 0.12
0.8: 0.40 0.05 0.29 0.00 0.25 0.15
1.0: 0.17 0.02 0.13 0.00 0.04 0.14
1.2: 0.27 0.03 0.20 0.00 0.02 0.26
1.4: 0.25 0.02 0.19 0.00 0.05 0.21
1.6: 0.47 0.05 0.36 0.00 0.10 0.37
1.8: 0.61 0.07 0.46 0.00 0.09 0.52
2.0: 0.72 0.08 0.55 0.00 0.09 0.62
2.2: 0.58 0.05 0.45 0.00 0.13 0.45
2.4: 0.41 0.04 0.32 0.00 0.13 0.28
2.6: 0.24 0.02 0.19 0.00 0.11 0.14
2.8: 0.20 0.02 0.15 0.00 0.05 0.14
3.0: 0.24 0.03 0.17 0.00 0.09 0.14
3.2: 0.19 0.03 0.12 0.01 0.11 0.07
3.4: 0.21 0.03 0.10 0.03 0.09 0.12
3.6: 0.34 0.05 0.17 0.04 0.17 0.17
3.8: 0.33 0.05 0.11 0.07 0.19 0.14
4.0: 0.36 0.07 0.15 0.06 0.18 0.18
4.2: 0.38 0.07 0.13 0.08 0.17 0.21
4.4: 0.48 0.10 0.15 0.10 0.24 0.25
4.6: 0.50 0.11 0.15 0.10 0.27 0.24
4.8: 0.44 0.09 0.10 0.10 0.21 0.23
5.0: 0.49 0.11 0.15 0.09 0.22 0.27
5.2: 0.28 0.07 0.11 0.03 0.15 0.13
5.4: 0.26 0.07 0.11 0.02 0.13 0.13
5.6: 0.21 0.05 0.08 0.01 0.08 0.13
5.8: 0.21 0.04 0.06 0.01 0.06 0.15

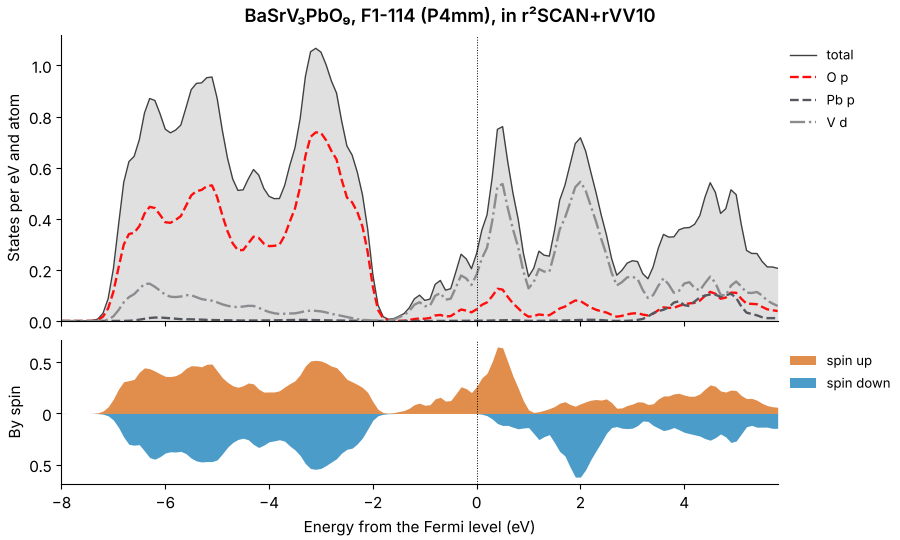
Density of states of F1-114, smeared by 0.1 eV. It is a metal. No bands along a path were calculated for this cell of 60 atoms.

F1-131, an ordering of polymorph F1, has 60 atoms in the cell that was calculated.
Its relaxation, from the learned potential's structure, with the volume in Å³/atom, the pressure in GPa, the largest force in eV/Å and the energy in meV/atom above the last step's:
11.526 +1.31 0.356 +3.17
11.602 +0.66 0.659 +3.26
11.650 -0.39 0.176 +0.35
11.650 -0.36 0.184 +0.35
11.626 +0.19 0.357 +1.33
11.605 +0.38 0.161 +0.34
11.627 -0.01 0.023 0.00
Relaxed:
P4/mmm; a 5.484, b 5.484, c 23.192, α 90.0, β 90.0, γ 90.0
Ba 2h 0.500 0.500 0.753
Ba 2h 0.500 0.500 0.584
Sr 2h 0.500 0.500 0.919
Sr 2g 0.000 0.000 0.918
V 4i 0.500 0.000 0.837
V 4i 0.500 0.000 0.668
V 2e 0.500 0.000 0.500
V 2f 0.500 0.000 0.000
Pb 2g 0.000 0.000 0.751
Pb 2g 0.000 0.000 0.584
O 8r 0.249 0.249 0.838
O 4i 0.500 0.000 0.919
O 8r 0.247 0.247 0.669
O 4i 0.500 0.000 0.753
O 4k 0.248 0.248 0.500
O 4i 0.500 0.000 0.584
O 4j 0.250 0.250 0.000
Ba has 12 O at 2.74–2.77 Å; Sr has 12 O at 2.67–2.74 Å; V has 6 O at 1.88–1.96 Å; Pb has 12 O at 2.71–2.80 Å.
By those neighbours, the Ba polyhedra share corners and faces with one another and form sheets; the Sr polyhedra share corners and faces with one another and form sheets; the V polyhedra share corners with one another and form a three-dimensional network; the Pb polyhedra share corners and faces with one another and form sheets. All the bonds between cations and anions together form a three-dimensional network.

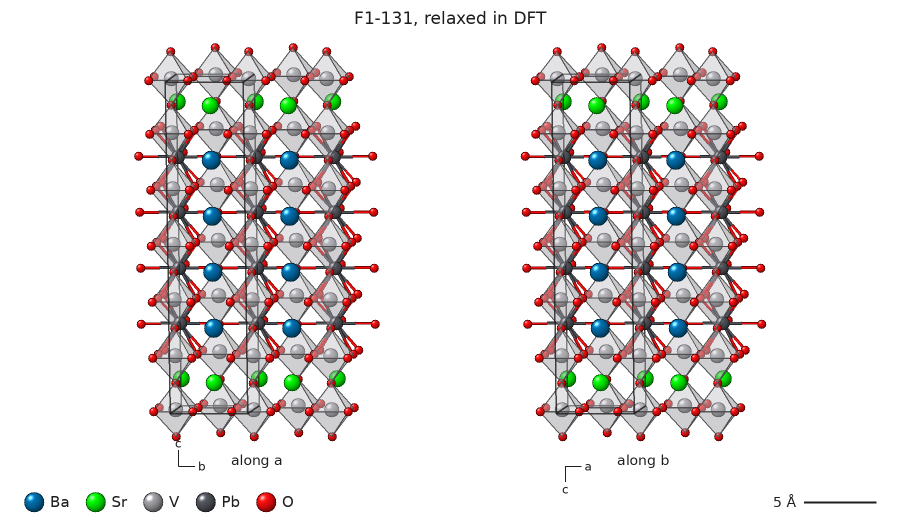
F1-131, relaxed in DFT, seen along a (left) and along b (right), with its conventional cell outlined. Polyhedra are drawn round V, and the bonds of Ba and Sr are left out.

Volume 11.63 Å³/atom. Energy +0.7 meV/atom above DFT's lowest, where the learned potential had +4.2 above its own lowest of these.
On the final k-mesh, 6×6×2, the largest force is 0.032 eV/Å.
It is a metal, with 0.300 states per eV and atom at the Fermi level (0.295 up and 0.004 down), whose weight in the atoms' spheres is 78% V d and 20% O p.
The net moment's size is 12.00 μB for the 60 atoms, with O -0.06 to 0.00 and V 0.85 to 1.08 in the atoms' spheres.
The relaxation and the bands in r²SCAN+rVV10 took 6200 s on 60 CPU cores (Intel(R) Xeon(R) Processor), not counting earlier runs of it.
The density of states per eV and atom, smeared by 0.1 eV, against the energy in eV from the Fermi level. An orbital's share counts only what lies in the atoms' spheres. Energies with no states are left out. Columns: total, O p, V d, Pb p, up, down.
-7.2: 0.04 0.02 0.00 0.00 0.03 0.01
-7.0: 0.25 0.14 0.03 0.00 0.17 0.08
-6.8: 0.51 0.28 0.07 0.00 0.28 0.23
-6.6: 0.62 0.33 0.10 0.00 0.33 0.29
-6.4: 0.76 0.39 0.13 0.01 0.40 0.35
-6.2: 0.89 0.46 0.14 0.01 0.45 0.44
-6.0: 0.79 0.41 0.11 0.01 0.39 0.41
-5.8: 0.81 0.42 0.10 0.01 0.40 0.41
-5.6: 0.90 0.48 0.10 0.01 0.45 0.44
-5.4: 0.90 0.49 0.09 0.01 0.45 0.45
-5.2: 0.91 0.51 0.08 0.00 0.46 0.46
-5.0: 0.81 0.45 0.07 0.00 0.40 0.41
-4.8: 0.63 0.35 0.06 0.00 0.30 0.33
-4.6: 0.51 0.28 0.06 0.00 0.25 0.26
-4.4: 0.55 0.30 0.06 0.00 0.29 0.26
-4.2: 0.54 0.31 0.05 0.00 0.23 0.31
-4.0: 0.51 0.31 0.04 0.00 0.23 0.28
-3.8: 0.56 0.35 0.03 0.00 0.26 0.31
-3.6: 0.59 0.38 0.03 0.00 0.28 0.31
-3.4: 0.75 0.50 0.03 0.00 0.36 0.39
-3.2: 1.06 0.73 0.04 0.00 0.51 0.54
-3.0: 1.08 0.76 0.04 0.00 0.53 0.56
-2.8: 0.91 0.64 0.03 0.00 0.46 0.45
-2.6: 0.79 0.55 0.02 0.00 0.39 0.39
-2.4: 0.65 0.47 0.01 0.00 0.31 0.34
-2.2: 0.48 0.36 0.00 0.00 0.25 0.23
-2.0: 0.15 0.11 0.00 0.00 0.10 0.05
-1.8: 0.02 0.01 0.00 0.00 0.01 0.01
-1.6: 0.01 0.00 0.01 0.00 0.01 0.00
-1.4: 0.03 0.00 0.02 0.00 0.03 0.00
-1.2: 0.09 0.01 0.06 0.00 0.09 0.00
-1.0: 0.08 0.01 0.06 0.00 0.08 0.00
-0.8: 0.15 0.02 0.10 0.00 0.15 0.00
-0.6: 0.12 0.02 0.08 0.00 0.12 0.00
-0.4: 0.20 0.03 0.13 0.00 0.20 0.00
-0.2: 0.24 0.04 0.16 0.00 0.24 0.00
0.0: 0.28 0.05 0.19 0.00 0.27 0.00
0.2: 0.46 0.08 0.32 0.00 0.43 0.02
0.4: 0.69 0.12 0.48 0.00 0.60 0.09
0.6: 0.62 0.09 0.44 0.00 0.50 0.11
0.8: 0.39 0.05 0.28 0.00 0.24 0.16
1.0: 0.19 0.02 0.14 0.00 0.04 0.14
1.2: 0.27 0.03 0.20 0.00 0.02 0.25
1.4: 0.25 0.02 0.19 0.00 0.05 0.21
1.6: 0.49 0.05 0.37 0.00 0.11 0.38
1.8: 0.60 0.07 0.45 0.00 0.09 0.51
2.0: 0.74 0.08 0.57 0.00 0.10 0.65
2.2: 0.59 0.05 0.45 0.00 0.13 0.45
2.4: 0.40 0.04 0.31 0.00 0.13 0.27
2.6: 0.23 0.02 0.18 0.00 0.10 0.13
2.8: 0.20 0.02 0.15 0.00 0.06 0.14
3.0: 0.24 0.03 0.18 0.00 0.09 0.15
3.2: 0.17 0.02 0.12 0.00 0.10 0.06
3.4: 0.18 0.03 0.10 0.02 0.08 0.11
3.6: 0.29 0.05 0.17 0.02 0.15 0.14
3.8: 0.28 0.04 0.11 0.05 0.16 0.12
4.0: 0.42 0.08 0.15 0.08 0.21 0.21
4.2: 0.45 0.08 0.13 0.10 0.21 0.24
4.4: 0.52 0.10 0.15 0.11 0.25 0.26
4.6: 0.45 0.09 0.15 0.08 0.24 0.21
4.8: 0.37 0.07 0.10 0.08 0.18 0.19
5.0: 0.43 0.09 0.16 0.07 0.18 0.25
5.2: 0.39 0.08 0.11 0.08 0.22 0.18
5.4: 0.33 0.07 0.10 0.05 0.15 0.18
5.6: 0.24 0.05 0.09 0.02 0.09 0.15

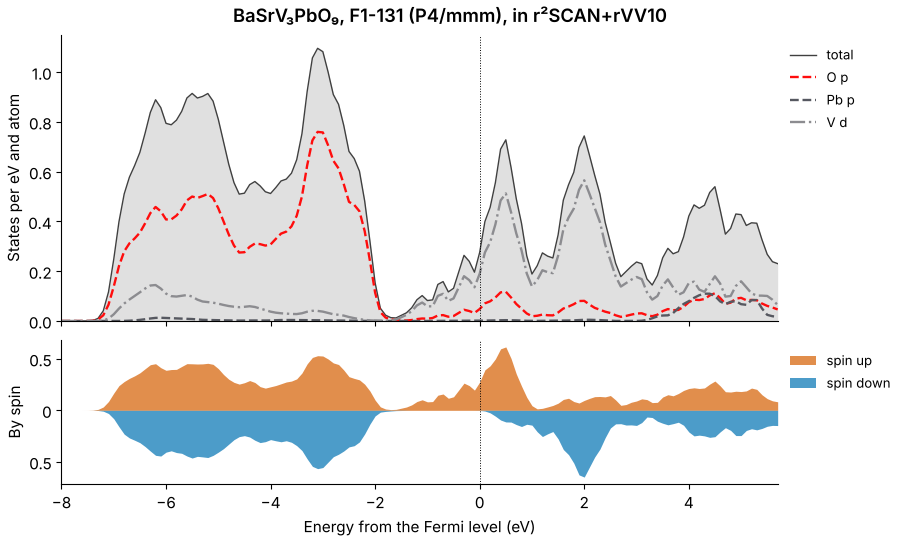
Density of states of F1-131, smeared by 0.1 eV. It is a metal. No bands along a path were calculated for this cell of 60 atoms.

F1-491, an ordering of polymorph F1, has 60 atoms in the cell that was calculated.
Its relaxation, from the learned potential's structure, with the volume in Å³/atom, the pressure in GPa, the largest force in eV/Å and the energy in meV/atom above the last step's:
11.528 +1.69 0.101 +0.75
11.528 +1.69 0.101 +0.75
11.624 +0.13 0.206 +0.34
11.699 -1.04 0.324 +1.31
11.662 -0.53 0.306 +1.05
11.626 +0.01 0.089 +0.08
11.628 -0.05 0.054 +0.04
11.627 0.00 0.028 0.00
Relaxed:
P4mm; a 5.486, b 5.486, c 23.184, α 90.0, β 90.0, γ 90.0
Ba 1b 0.500 0.500 0.582
Ba 1b 0.500 0.500 0.750
Ba 1b 0.500 0.500 0.084
Ba 1a 0.000 0.000 0.083
Sr 1b 0.500 0.500 0.916
Sr 1b 0.500 0.500 0.416
Sr 1a 0.000 0.000 0.750
Sr 1a 0.000 0.000 0.417
V 2c 0.500 0.000 0.335
V 2c 0.500 0.000 0.498
V 2c 0.500 0.000 0.667
V 2c 0.000 0.500 0.834
V 2c 0.000 0.500 0.998
V 2c 0.000 0.500 0.169
Pb 1b 0.500 0.500 0.251
Pb 1a 0.000 0.000 0.583
Pb 1a 0.000 0.000 0.915
Pb 1a 0.000 0.000 0.251
O 4d 0.750 0.750 0.336
O 2c 0.000 0.500 0.253
O 4d 0.754 0.246 0.667
O 4d 0.751 0.751 0.497
O 2c 0.000 0.500 0.416
O 4d 0.751 0.249 0.834
O 2c 0.000 0.500 0.582
O 4d 0.749 0.251 0.997
O 2c 0.000 0.500 0.751
O 4d 0.750 0.250 0.170
O 2c 0.000 0.500 0.915
O 2c 0.000 0.500 0.083
Ba has 12 O at 2.74–2.79 Å; Sr has 12 O at 2.68–2.74 Å; V has 6 O at 1.89–1.98 Å; Pb has 12 O at 2.70–2.79 Å.
By those neighbours, the Ba polyhedra share corners and faces with one another and form sheets; the Sr polyhedra share corners and faces with one another and form sheets; the V polyhedra share corners with one another and form a three-dimensional network; the Pb polyhedra share corners and faces with one another and form sheets. All the bonds between cations and anions together form a three-dimensional network.

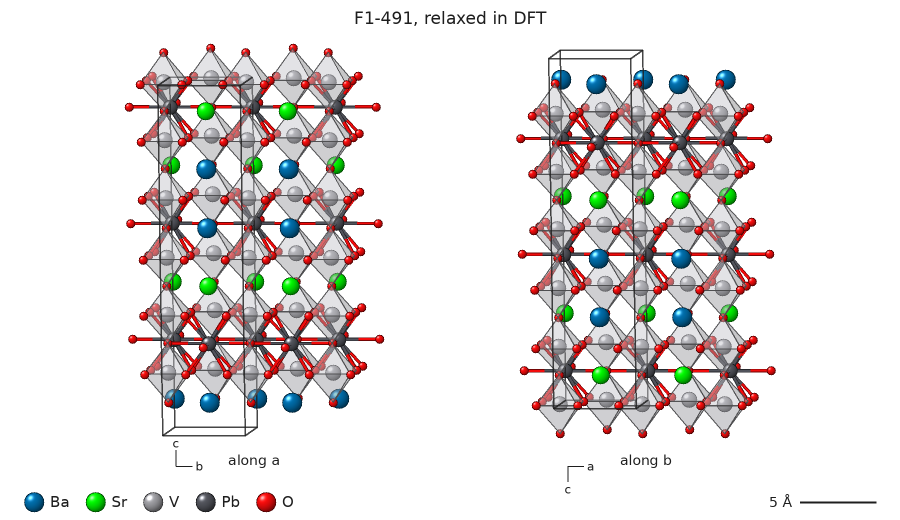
F1-491, relaxed in DFT, seen along a (left) and along b (right), with its conventional cell outlined. Polyhedra are drawn round V, and the bonds of Ba and Sr are left out.

Volume 11.63 Å³/atom. Energy +1.1 meV/atom above DFT's lowest, where the learned potential had +4.8 above its own lowest of these.
On the final k-mesh, 6×6×2, the largest force is 0.040 eV/Å.
It is a metal, with 0.285 states per eV and atom at the Fermi level (0.282 up and 0.004 down), whose weight in the atoms' spheres is 78% V d and 20% O p.
The net moment's size is 12.00 μB for the 60 atoms, with O -0.06 to -0.01 and V 0.89 to 1.08 in the atoms' spheres.
The relaxation and the bands in r²SCAN+rVV10 took 294.38 CPU core-hours.
The density of states per eV and atom, smeared by 0.1 eV, against the energy in eV from the Fermi level. An orbital's share counts only what lies in the atoms' spheres. Energies with no states are left out. Columns: total, O p, V d, Pb p, up, down.
-7.2: 0.03 0.02 0.00 0.00 0.02 0.01
-7.0: 0.21 0.12 0.02 0.00 0.14 0.06
-6.8: 0.57 0.31 0.08 0.00 0.33 0.23
-6.6: 0.69 0.36 0.11 0.01 0.35 0.34
-6.4: 0.77 0.40 0.14 0.01 0.41 0.36
-6.2: 0.81 0.42 0.13 0.01 0.40 0.40
-6.0: 0.77 0.40 0.11 0.01 0.37 0.40
-5.8: 0.75 0.40 0.09 0.01 0.38 0.37
-5.6: 0.84 0.46 0.10 0.01 0.42 0.42
-5.4: 0.91 0.50 0.09 0.01 0.48 0.43
-5.2: 0.96 0.53 0.08 0.00 0.47 0.49
-5.0: 0.85 0.47 0.07 0.00 0.42 0.43
-4.8: 0.62 0.34 0.06 0.00 0.30 0.31
-4.6: 0.54 0.29 0.06 0.00 0.27 0.26
-4.4: 0.59 0.33 0.06 0.00 0.29 0.30
-4.2: 0.55 0.31 0.05 0.00 0.23 0.32
-4.0: 0.49 0.29 0.04 0.00 0.23 0.27
-3.8: 0.46 0.29 0.03 0.00 0.20 0.26
-3.6: 0.63 0.40 0.03 0.00 0.31 0.32
-3.4: 0.81 0.54 0.04 0.00 0.39 0.43
-3.2: 1.05 0.72 0.04 0.00 0.51 0.54
-3.0: 1.07 0.75 0.04 0.00 0.52 0.55
-2.8: 0.90 0.64 0.03 0.00 0.45 0.45
-2.6: 0.72 0.51 0.02 0.00 0.36 0.35
-2.4: 0.63 0.45 0.01 0.00 0.31 0.32
-2.2: 0.56 0.41 0.01 0.00 0.29 0.28
-2.0: 0.21 0.15 0.00 0.00 0.13 0.08
-1.8: 0.01 0.01 0.00 0.00 0.01 0.01
-1.6: 0.01 0.00 0.01 0.00 0.01 0.00
-1.4: 0.03 0.00 0.02 0.00 0.03 0.00
-1.2: 0.08 0.01 0.06 0.00 0.08 0.00
-1.0: 0.08 0.01 0.06 0.00 0.08 0.00
-0.8: 0.14 0.02 0.10 0.00 0.14 0.00
-0.6: 0.12 0.02 0.08 0.00 0.12 0.00
-0.4: 0.19 0.03 0.13 0.00 0.19 0.00
-0.2: 0.25 0.04 0.17 0.00 0.25 0.00
0.0: 0.26 0.05 0.18 0.00 0.26 0.00
0.2: 0.43 0.08 0.30 0.00 0.41 0.02
0.4: 0.73 0.12 0.51 0.00 0.64 0.09
0.6: 0.59 0.09 0.42 0.00 0.48 0.12
0.8: 0.41 0.05 0.30 0.00 0.25 0.16
1.0: 0.18 0.02 0.13 0.00 0.05 0.13
1.2: 0.28 0.03 0.21 0.00 0.02 0.26
1.4: 0.24 0.02 0.18 0.00 0.05 0.20
1.6: 0.48 0.05 0.36 0.00 0.10 0.37
1.8: 0.60 0.07 0.46 0.00 0.09 0.52
2.0: 0.72 0.08 0.55 0.00 0.09 0.63
2.2: 0.59 0.05 0.46 0.00 0.13 0.46
2.4: 0.41 0.04 0.32 0.00 0.13 0.28
2.6: 0.25 0.02 0.19 0.00 0.11 0.14
2.8: 0.20 0.02 0.15 0.00 0.05 0.14
3.0: 0.24 0.03 0.18 0.00 0.09 0.15
3.2: 0.18 0.03 0.12 0.01 0.11 0.07
3.4: 0.17 0.03 0.10 0.01 0.07 0.10
3.6: 0.31 0.05 0.17 0.02 0.17 0.14
3.8: 0.23 0.04 0.10 0.03 0.12 0.11
4.0: 0.38 0.07 0.15 0.06 0.20 0.18
4.2: 0.37 0.06 0.12 0.08 0.16 0.21
4.4: 0.46 0.09 0.15 0.09 0.23 0.23
4.6: 0.53 0.10 0.15 0.11 0.28 0.25
4.8: 0.43 0.09 0.10 0.09 0.20 0.23
5.0: 0.51 0.11 0.16 0.10 0.23 0.28
5.2: 0.39 0.08 0.11 0.08 0.20 0.18
5.4: 0.32 0.07 0.11 0.04 0.16 0.16
5.6: 0.25 0.05 0.08 0.02 0.10 0.15

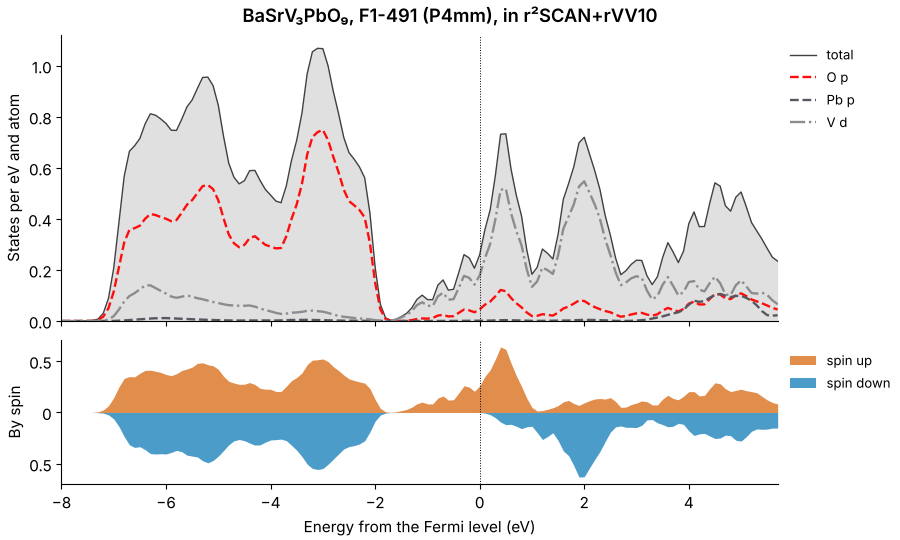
Density of states of F1-491, smeared by 0.1 eV. It is a metal. No bands along a path were calculated for this cell of 60 atoms.

F1-79, an ordering of polymorph F1, has 60 atoms in the cell that was calculated.
Its relaxation, from the learned potential's structure, with the volume in Å³/atom, the pressure in GPa, the largest force in eV/Å and the energy in meV/atom above the last step's:
11.527 +1.31 0.336 +3.95
11.598 +1.32 1.251 +6.57
11.651 -0.38 0.249 +0.39
11.645 -0.35 0.237 +0.52
11.651 -0.35 0.253 +0.39
11.636 +0.28 0.700 +3.09
11.622 +0.10 0.201 +0.27
11.616 +0.15 0.150 +0.25
11.630 -0.03 0.081 +0.05
11.628 -0.06 0.025 0.00
Relaxed:
P4mm; a 5.487, b 5.487, c 23.174, α 90.0, β 90.0, γ 90.0
Ba 1b 0.500 0.500 0.584
Ba 1b 0.500 0.500 0.918
Ba 1a 0.000 0.000 0.584
Ba 1a 0.000 0.000 0.414
Sr 1b 0.500 0.500 0.084
Sr 1b 0.500 0.500 0.248
Sr 1a 0.000 0.000 0.752
Sr 1a 0.000 0.000 0.084
V 2c 0.500 0.000 0.330
V 2c 0.500 0.000 0.499
V 2c 0.500 0.000 0.670
V 2c 0.000 0.500 0.834
V 2c 0.000 0.500 0.002
V 2c 0.000 0.500 0.166
Pb 1b 0.500 0.500 0.751
Pb 1b 0.500 0.500 0.415
Pb 1a 0.000 0.000 0.918
Pb 1a 0.000 0.000 0.248
O 4d 0.748 0.748 0.329
O 2c 0.000 0.500 0.247
O 4d 0.751 0.249 0.671
O 4d 0.749 0.749 0.499
O 2c 0.000 0.500 0.414
O 4d 0.753 0.247 0.834
O 2c 0.000 0.500 0.585
O 4d 0.751 0.249 0.003
O 2c 0.000 0.500 0.752
O 4d 0.749 0.251 0.165
O 2c 0.000 0.500 0.918
O 2c 0.000 0.500 0.084
Ba has 12 O at 2.74–2.79 Å; Sr has 12 O at 2.68–2.74 Å; V has 6 O at 1.88–2.00 Å; Pb has 12 O at 2.69–2.77 Å.
By those neighbours, the Ba polyhedra share corners and faces with one another and form sheets; the Sr polyhedra share corners and faces with one another and form sheets; the V polyhedra share corners with one another and form a three-dimensional network; the Pb polyhedra share corners with one another and form sheets. All the bonds between cations and anions together form a three-dimensional network.

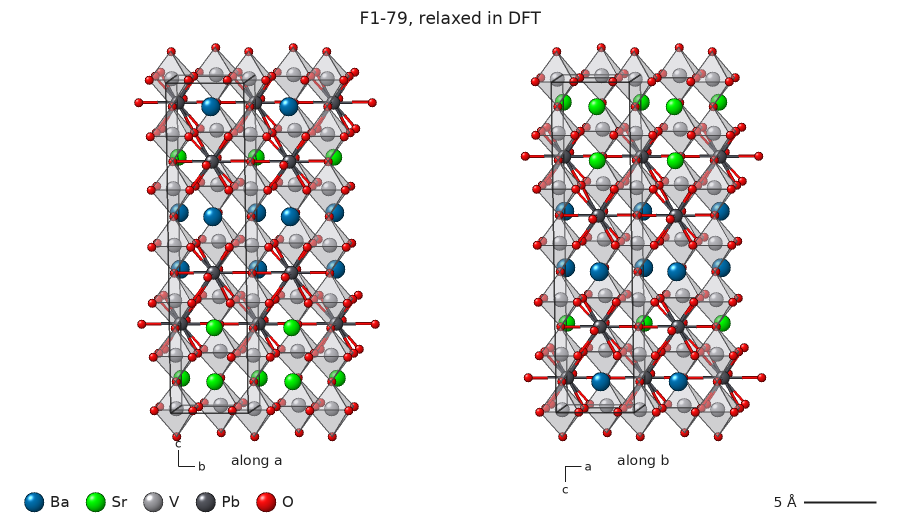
F1-79, relaxed in DFT, seen along a (left) and along b (right), with its conventional cell outlined. Polyhedra are drawn round V, and the bonds of Ba and Sr are left out.

Volume 11.63 Å³/atom. Energy 0.0 meV/atom above DFT's lowest, where the learned potential had +4.0 above its own lowest of these.
On the final k-mesh, 6×6×2, the largest force is 0.036 eV/Å.
It is a metal, with 0.286 states per eV and atom at the Fermi level (0.283 up and 0.004 down), whose weight in the atoms' spheres is 78% V d and 20% O p.
The net moment's size is 12.00 μB for the 60 atoms, with O -0.06 to -0.01 and V 0.88 to 1.08 in the atoms' spheres.
The relaxation and the bands in r²SCAN+rVV10 took 190.82 CPU core-hours.
The bands nearest the Fermi level, in eV from it, for the up spin:
Γ: -1.45 -1.42 -1.41 -1.35 -0.80 -0.80 -0.75 -0.75 0.04 0.04 0.18 0.18 0.43 0.43 0.47 0.47
X: -0.23 -0.23 -0.19 -0.18 -0.17 -0.16 -0.14 -0.12 -0.11 -0.11 -0.08 -0.07 -0.01 0.00 0.08 0.12
M: -0.74 -0.74 0.03 0.04 0.18 0.18 0.35 0.35 0.40 0.40 0.41 0.41 0.43 0.44 0.45 0.45
Z: -1.41 -1.35 -1.26 -1.26 -1.21 -1.21 -0.33 -0.33 -0.27 -0.27 0.34 0.34 0.42 0.42 0.46 0.46
R: -0.26 -0.26 -0.23 -0.22 -0.14 -0.11 -0.10 -0.09 -0.06 -0.05 -0.02 -0.01 0.00 0.01 0.07 0.10
A: -0.35 -0.31 -0.28 -0.25 0.33 0.34 0.35 0.35 0.40 0.40 0.41 0.41 0.43 0.44 0.45 0.45
0.2 of the way from Γ to X: -1.29 -1.26 -1.26 -1.20 -0.78 -0.78 -0.73 -0.72 0.04 0.05 0.18 0.19 0.39 0.40 0.43 0.44
0.4 of the way from Γ to X: -0.97 -0.94 -0.94 -0.88 -0.70 -0.70 -0.65 -0.64 0.05 0.08 0.18 0.22 0.28 0.31 0.32 0.37
0.6 of the way from Γ to X: -0.62 -0.59 -0.59 -0.57 -0.55 -0.52 -0.51 -0.50 0.07 0.10 0.11 0.16 0.17 0.18 0.23 0.28
0.8 of the way from Γ to X: -0.36 -0.36 -0.33 -0.33 -0.29 -0.26 -0.24 -0.17 -0.12 -0.04 -0.04 0.01 0.01 0.09 0.19 0.21
0.2 of the way from X to M: -0.34 -0.33 -0.09 -0.09 -0.06 -0.04 -0.03 -0.01 -0.01 0.01 0.02 0.03 0.05 0.05 0.12 0.15
0.4 of the way from X to M: -0.51 -0.50 0.06 0.07 0.10 0.10 0.11 0.11 0.15 0.16 0.17 0.17 0.18 0.19 0.22 0.23
0.6 of the way from X to M: -0.64 -0.64 0.06 0.06 0.18 0.19 0.23 0.24 0.26 0.28 0.29 0.29 0.32 0.32 0.33 0.33
0.8 of the way from X to M: -0.72 -0.72 0.04 0.04 0.17 0.18 0.32 0.32 0.36 0.37 0.38 0.39 0.40 0.41 0.41 0.42
0.2 of the way from M to Γ: -0.69 -0.64 0.04 0.06 0.17 0.18 0.22 0.27 0.28 0.30 0.31 0.33 0.33 0.37 0.38 0.40
0.4 of the way from M to Γ: -0.40 -0.32 -0.15 -0.11 -0.09 -0.07 -0.06 -0.05 0.00 0.00 0.05 0.08 0.17 0.18 0.28 0.35
0.6 of the way from M to Γ: -0.63 -0.61 -0.60 -0.58 -0.57 -0.52 -0.40 -0.33 -0.08 -0.02 0.05 0.09 0.17 0.19 0.31 0.36
0.8 of the way from M to Γ: -1.16 -1.13 -1.12 -1.07 -0.80 -0.75 -0.70 -0.65 0.04 0.07 0.17 0.20 0.29 0.34 0.41 0.43
0.2 of the way from Γ to Z: -1.45 -1.42 -1.41 -1.35 -0.88 -0.88 -0.68 -0.68 0.01 0.01 0.20 0.20 0.43 0.43 0.47 0.47
0.4 of the way from Γ to Z: -1.42 -1.42 -1.41 -1.35 -0.97 -0.97 -0.58 -0.58 -0.05 -0.05 0.25 0.25 0.43 0.43 0.46 0.46
0.6 of the way from Γ to Z: -1.41 -1.37 -1.37 -1.35 -1.06 -1.06 -0.49 -0.49 -0.13 -0.13 0.29 0.29 0.43 0.43 0.46 0.46
0.8 of the way from Γ to Z: -1.41 -1.35 -1.31 -1.31 -1.15 -1.15 -0.40 -0.40 -0.21 -0.21 0.32 0.32 0.43 0.43 0.46 0.46
0.2 of the way from Z to R: -1.26 -1.21 -1.20 -1.20 -1.15 -1.15 -0.32 -0.32 -0.26 -0.26 0.34 0.34 0.39 0.40 0.42 0.43
0.4 of the way from Z to R: -1.00 -0.99 -0.97 -0.94 -0.94 -0.88 -0.29 -0.27 -0.24 -0.21 0.28 0.30 0.31 0.32 0.37 0.37
0.6 of the way from Z to R: -0.70 -0.65 -0.62 -0.59 -0.58 -0.52 -0.22 -0.19 -0.18 -0.14 0.11 0.13 0.17 0.19 0.31 0.33
0.8 of the way from Z to R: -0.38 -0.34 -0.29 -0.27 -0.24 -0.17 -0.12 -0.11 -0.11 -0.10 -0.08 -0.06 -0.01 0.01 0.19 0.21
0.2 of the way from R to A: -0.13 -0.13 -0.11 -0.10 -0.07 -0.06 -0.04 -0.04 -0.04 -0.02 -0.01 0.00 0.06 0.06 0.11 0.14
0.4 of the way from R to A: -0.21 -0.20 -0.18 -0.17 0.08 0.10 0.11 0.12 0.13 0.15 0.17 0.17 0.18 0.20 0.22 0.24
0.6 of the way from R to A: -0.28 -0.27 -0.23 -0.23 0.23 0.24 0.26 0.28 0.29 0.29 0.31 0.32 0.32 0.33 0.33 0.33
0.8 of the way from R to A: -0.33 -0.31 -0.27 -0.25 0.32 0.32 0.33 0.34 0.36 0.37 0.38 0.39 0.40 0.41 0.41 0.42
0.2 of the way from A to Z: -0.33 -0.28 -0.27 -0.23 0.22 0.26 0.28 0.31 0.31 0.32 0.32 0.34 0.35 0.37 0.39 0.41
0.4 of the way from A to Z: -0.34 -0.28 -0.15 -0.11 -0.10 -0.09 -0.07 -0.06 -0.05 -0.04 -0.04 0.01 0.19 0.23 0.33 0.41
0.6 of the way from A to Z: -0.61 -0.59 -0.58 -0.56 -0.54 -0.52 -0.33 -0.27 -0.10 -0.07 -0.05 -0.04 0.20 0.22 0.34 0.43
0.8 of the way from A to Z: -1.16 -1.13 -1.12 -1.07 -1.04 -1.00 -0.33 -0.28 -0.27 -0.22 0.29 0.31 0.35 0.36 0.43 0.45
0.2 of the way from X to R: -0.24 -0.24 -0.18 -0.17 -0.17 -0.16 -0.13 -0.11 -0.10 -0.10 -0.08 -0.07 -0.01 0.00 0.08 0.12
0.4 of the way from X to R: -0.27 -0.26 -0.20 -0.19 -0.15 -0.14 -0.12 -0.11 -0.08 -0.07 -0.07 -0.07 -0.01 0.00 0.08 0.11
0.6 of the way from X to R: -0.27 -0.27 -0.21 -0.20 -0.14 -0.12 -0.10 -0.09 -0.08 -0.07 -0.05 -0.04 0.00 0.01 0.08 0.11
0.8 of the way from X to R: -0.27 -0.27 -0.23 -0.22 -0.14 -0.11 -0.10 -0.09 -0.07 -0.06 -0.03 -0.02 0.00 0.01 0.07 0.10
0.2 of the way from M to A: -0.67 -0.66 0.01 0.01 0.20 0.20 0.35 0.35 0.40 0.40 0.41 0.41 0.43 0.44 0.45 0.45
0.4 of the way from M to A: -0.58 -0.57 -0.06 -0.05 0.25 0.25 0.35 0.35 0.40 0.40 0.41 0.41 0.43 0.44 0.45 0.45
0.6 of the way from M to A: -0.49 -0.48 -0.13 -0.12 0.29 0.29 0.35 0.35 0.40 0.40 0.41 0.41 0.43 0.44 0.45 0.45
0.8 of the way from M to A: -0.40 -0.39 -0.21 -0.20 0.32 0.32 0.35 0.35 0.40 0.40 0.41 0.41 0.43 0.44 0.45 0.45
The bands nearest the Fermi level, in eV from it, for the down spin:
Γ: -2.13 -2.12 -2.11 -2.10 -2.10 -2.08 -2.08 -2.05 0.20 0.24 0.24 0.24 0.28 0.31 0.31 0.35
X: -2.65 -2.64 -2.61 -2.60 -2.59 -2.57 -2.45 -2.44 1.10 1.11 1.20 1.22 1.23 1.25 1.33 1.35
M: -2.33 -2.32 -2.11 -2.10 -1.98 -1.93 -1.93 -1.88 0.32 0.32 0.75 0.75 0.85 0.86 1.60 1.60
Z: -2.13 -2.13 -2.13 -2.12 -2.11 -2.10 -2.10 -2.05 0.20 0.24 0.28 0.30 0.32 0.35 0.36 0.36
R: -2.67 -2.63 -2.60 -2.60 -2.59 -2.57 -2.46 -2.44 1.12 1.12 1.17 1.19 1.21 1.24 1.27 1.31
A: -2.21 -2.18 -2.16 -2.13 -1.98 -1.93 -1.93 -1.88 0.42 0.44 0.47 0.50 1.20 1.21 1.25 1.25
0.2 of the way from Γ to X: -2.17 -2.17 -2.15 -2.15 -2.15 -2.12 -2.10 -2.09 0.29 0.30 0.30 0.34 0.37 0.40 0.41 0.45
0.4 of the way from Γ to X: -2.28 -2.27 -2.27 -2.26 -2.25 -2.23 -2.23 -2.15 0.42 0.46 0.56 0.59 0.62 0.64 0.65 0.69
0.6 of the way from Γ to X: -2.44 -2.42 -2.39 -2.38 -2.37 -2.35 -2.30 -2.25 0.61 0.69 0.87 0.90 0.92 0.94 0.95 0.95
0.8 of the way from Γ to X: -2.60 -2.56 -2.55 -2.51 -2.50 -2.48 -2.39 -2.33 0.85 0.95 1.08 1.14 1.17 1.21 1.22 1.25
0.2 of the way from X to M: -2.58 -2.58 -2.57 -2.56 -2.52 -2.50 -2.35 -2.33 0.91 0.92 1.11 1.11 1.22 1.23 1.39 1.40
0.4 of the way from X to M: -2.47 -2.46 -2.44 -2.42 -2.39 -2.36 -2.22 -2.19 0.69 0.69 0.96 0.96 1.07 1.07 1.57 1.59
0.6 of the way from X to M: -2.38 -2.38 -2.24 -2.23 -2.21 -2.16 -2.10 -2.07 0.49 0.50 0.84 0.85 0.95 0.96 1.62 1.62
0.8 of the way from X to M: -2.34 -2.33 -2.14 -2.13 -2.04 -1.99 -1.98 -1.95 0.37 0.37 0.77 0.78 0.87 0.88 1.60 1.61
0.2 of the way from M to Γ: -2.37 -2.34 -2.22 -2.14 -2.11 -2.09 -1.98 -1.96 0.31 0.50 0.74 0.85 0.85 0.96 1.59 1.62
0.4 of the way from M to Γ: -2.57 -2.55 -2.47 -2.36 -2.31 -2.13 -2.07 -2.02 0.29 0.73 0.83 0.94 1.13 1.25 1.38 1.38
0.6 of the way from M to Γ: -2.48 -2.47 -2.47 -2.34 -2.30 -2.17 -2.15 -2.08 0.27 0.70 0.79 0.88 0.89 0.91 0.92 0.94
0.8 of the way from M to Γ: -2.22 -2.21 -2.20 -2.19 -2.19 -2.18 -2.15 -2.08 0.25 0.40 0.43 0.43 0.47 0.49 0.50 0.54
0.2 of the way from Γ to Z: -2.13 -2.12 -2.11 -2.10 -2.10 -2.08 -2.08 -2.05 0.20 0.24 0.24 0.24 0.28 0.31 0.31 0.35
0.4 of the way from Γ to Z: -2.13 -2.12 -2.11 -2.10 -2.10 -2.09 -2.09 -2.05 0.20 0.24 0.26 0.26 0.28 0.30 0.31 0.35
0.6 of the way from Γ to Z: -2.13 -2.12 -2.11 -2.10 -2.10 -2.10 -2.10 -2.05 0.20 0.24 0.28 0.29 0.29 0.30 0.32 0.35
0.8 of the way from Γ to Z: -2.13 -2.12 -2.12 -2.12 -2.11 -2.10 -2.10 -2.05 0.20 0.24 0.28 0.30 0.32 0.33 0.33 0.35
0.2 of the way from Z to R: -2.19 -2.17 -2.17 -2.16 -2.15 -2.14 -2.12 -2.10 0.30 0.34 0.37 0.40 0.40 0.41 0.41 0.45
0.4 of the way from Z to R: -2.30 -2.28 -2.27 -2.26 -2.26 -2.25 -2.21 -2.18 0.51 0.54 0.55 0.57 0.59 0.60 0.62 0.64
0.6 of the way from Z to R: -2.44 -2.42 -2.42 -2.41 -2.33 -2.31 -2.30 -2.27 0.69 0.74 0.74 0.81 0.87 0.90 0.94 0.94
0.8 of the way from Z to R: -2.62 -2.60 -2.59 -2.55 -2.43 -2.41 -2.40 -2.38 0.90 0.95 0.98 1.04 1.19 1.22 1.25 1.26
0.2 of the way from R to A: -2.65 -2.64 -2.56 -2.55 -2.49 -2.47 -2.36 -2.34 0.94 0.95 1.00 1.01 1.36 1.38 1.41 1.42
0.4 of the way from R to A: -2.45 -2.44 -2.41 -2.38 -2.35 -2.33 -2.23 -2.21 0.74 0.75 0.79 0.81 1.32 1.33 1.35 1.38
0.6 of the way from R to A: -2.29 -2.28 -2.23 -2.23 -2.21 -2.16 -2.12 -2.09 0.57 0.59 0.62 0.65 1.25 1.26 1.29 1.30
0.8 of the way from R to A: -2.23 -2.20 -2.17 -2.15 -2.04 -1.99 -1.99 -1.95 0.46 0.48 0.51 0.54 1.21 1.22 1.26 1.26
0.2 of the way from A to Z: -2.28 -2.25 -2.19 -2.15 -2.12 -2.10 -1.98 -1.97 0.42 0.48 0.58 0.64 1.20 1.24 1.26 1.30
0.4 of the way from A to Z: -2.59 -2.58 -2.50 -2.47 -2.19 -2.14 -2.07 -2.05 0.40 0.46 0.97 1.03 1.18 1.22 1.39 1.39
0.6 of the way from A to Z: -2.50 -2.47 -2.47 -2.44 -2.19 -2.17 -2.15 -2.12 0.38 0.43 0.87 0.89 0.91 0.93 0.93 0.94
0.8 of the way from A to Z: -2.23 -2.22 -2.21 -2.20 -2.18 -2.17 -2.14 -2.12 0.36 0.39 0.42 0.44 0.47 0.49 0.50 0.52
0.2 of the way from X to R: -2.65 -2.64 -2.61 -2.60 -2.59 -2.57 -2.45 -2.44 1.10 1.11 1.21 1.22 1.22 1.25 1.32 1.35
0.4 of the way from X to R: -2.65 -2.64 -2.61 -2.60 -2.59 -2.57 -2.45 -2.44 1.11 1.11 1.21 1.21 1.22 1.23 1.31 1.34
0.6 of the way from X to R: -2.66 -2.63 -2.61 -2.60 -2.59 -2.57 -2.46 -2.44 1.11 1.12 1.19 1.21 1.21 1.23 1.29 1.32
0.8 of the way from X to R: -2.67 -2.63 -2.61 -2.60 -2.59 -2.57 -2.46 -2.44 1.12 1.12 1.17 1.20 1.21 1.24 1.27 1.31
0.2 of the way from M to A: -2.31 -2.30 -2.11 -2.11 -1.98 -1.93 -1.93 -1.88 0.33 0.33 0.71 0.71 0.90 0.90 1.54 1.54
0.4 of the way from M to A: -2.27 -2.27 -2.12 -2.11 -1.98 -1.93 -1.93 -1.88 0.34 0.34 0.64 0.65 0.97 0.98 1.47 1.47
0.6 of the way from M to A: -2.24 -2.23 -2.13 -2.12 -1.98 -1.93 -1.93 -1.88 0.37 0.37 0.57 0.58 1.05 1.06 1.39 1.39
0.8 of the way from M to A: -2.22 -2.20 -2.14 -2.12 -1.98 -1.93 -1.93 -1.88 0.40 0.41 0.51 0.53 1.14 1.14 1.31 1.31
The density of states per eV and atom, smeared by 0.1 eV, against the energy in eV from the Fermi level. An orbital's share counts only what lies in the atoms' spheres. Energies with no states are left out. Columns: total, O p, V d, Sr d, Ba d, Ba f, Pb p, up, down.
-7.2: 0.03 0.02 0.00 0.00 0.00 0.00 0.00 0.03 0.01
-7.0: 0.22 0.12 0.02 0.00 0.00 0.00 0.00 0.15 0.07
-6.8: 0.52 0.29 0.07 0.00 0.00 0.00 0.00 0.29 0.23
-6.6: 0.69 0.37 0.11 0.00 0.00 0.00 0.01 0.37 0.32
-6.4: 0.81 0.42 0.14 0.00 0.00 0.00 0.01 0.43 0.38
-6.2: 0.84 0.43 0.13 0.00 0.00 0.00 0.01 0.41 0.43
-6.0: 0.71 0.37 0.10 0.00 0.00 0.00 0.01 0.34 0.37
-5.8: 0.71 0.38 0.09 0.00 0.00 0.00 0.01 0.37 0.34
-5.6: 0.82 0.44 0.10 0.00 0.00 0.00 0.01 0.41 0.40
-5.4: 0.95 0.52 0.09 0.01 0.00 0.00 0.01 0.49 0.45
-5.2: 1.03 0.57 0.09 0.01 0.00 0.00 0.00 0.51 0.52
-5.0: 0.82 0.46 0.07 0.01 0.00 0.00 0.00 0.39 0.44
-4.8: 0.65 0.36 0.06 0.00 0.00 0.00 0.00 0.33 0.32
-4.6: 0.52 0.28 0.06 0.00 0.00 0.00 0.00 0.26 0.27
-4.4: 0.58 0.32 0.06 0.00 0.00 0.00 0.00 0.31 0.28
-4.2: 0.58 0.33 0.05 0.00 0.00 0.00 0.00 0.24 0.34
-4.0: 0.46 0.28 0.03 0.00 0.00 0.00 0.00 0.20 0.26
-3.8: 0.45 0.28 0.03 0.00 0.00 0.00 0.00 0.21 0.24
-3.6: 0.63 0.40 0.03 0.00 0.00 0.00 0.00 0.30 0.33
-3.4: 0.81 0.54 0.04 0.01 0.00 0.00 0.00 0.39 0.42
-3.2: 1.05 0.72 0.04 0.01 0.00 0.00 0.00 0.51 0.54
-3.0: 1.04 0.73 0.04 0.01 0.00 0.00 0.00 0.51 0.53
-2.8: 0.95 0.68 0.03 0.00 0.00 0.00 0.00 0.47 0.48
-2.6: 0.74 0.53 0.02 0.00 0.00 0.00 0.00 0.37 0.37
-2.4: 0.60 0.43 0.01 0.00 0.00 0.00 0.00 0.30 0.31
-2.2: 0.54 0.39 0.01 0.00 0.00 0.00 0.00 0.28 0.26
-2.0: 0.21 0.15 0.00 0.00 0.00 0.00 0.00 0.13 0.09
-1.8: 0.01 0.01 0.00 0.00 0.00 0.00 0.00 0.01 0.01
-1.6: 0.01 0.00 0.01 0.00 0.00 0.00 0.00 0.01 0.00
-1.4: 0.03 0.00 0.02 0.00 0.00 0.00 0.00 0.03 0.00
-1.2: 0.09 0.01 0.06 0.00 0.00 0.00 0.00 0.09 0.00
-1.0: 0.08 0.01 0.06 0.00 0.00 0.00 0.00 0.08 0.00
-0.8: 0.14 0.02 0.10 0.00 0.00 0.00 0.00 0.14 0.00
-0.6: 0.12 0.02 0.08 0.00 0.00 0.00 0.00 0.12 0.00
-0.4: 0.19 0.03 0.13 0.00 0.00 0.00 0.00 0.19 0.00
-0.2: 0.24 0.04 0.17 0.00 0.00 0.00 0.00 0.24 0.00
0.0: 0.26 0.05 0.18 0.00 0.00 0.00 0.00 0.26 0.00
0.2: 0.43 0.08 0.30 0.00 0.00 0.00 0.00 0.41 0.02
0.4: 0.73 0.12 0.51 0.00 0.00 0.00 0.00 0.64 0.09
0.6: 0.62 0.09 0.44 0.00 0.00 0.00 0.00 0.50 0.11
0.8: 0.40 0.05 0.29 0.00 0.00 0.00 0.00 0.24 0.16
1.0: 0.17 0.02 0.13 0.00 0.00 0.00 0.00 0.04 0.14
1.2: 0.28 0.03 0.21 0.00 0.00 0.00 0.00 0.02 0.26
1.4: 0.25 0.02 0.19 0.00 0.00 0.00 0.00 0.05 0.20
1.6: 0.47 0.05 0.36 0.00 0.00 0.00 0.00 0.10 0.37
1.8: 0.60 0.07 0.45 0.00 0.00 0.00 0.00 0.09 0.51
2.0: 0.75 0.08 0.57 0.00 0.00 0.00 0.01 0.09 0.65
2.2: 0.60 0.05 0.46 0.00 0.00 0.00 0.00 0.13 0.46
2.4: 0.40 0.04 0.31 0.00 0.00 0.00 0.00 0.13 0.27
2.6: 0.24 0.02 0.18 0.00 0.00 0.00 0.00 0.10 0.13
2.8: 0.20 0.02 0.15 0.00 0.00 0.00 0.00 0.05 0.14
3.0: 0.24 0.03 0.18 0.00 0.00 0.00 0.00 0.09 0.15
3.2: 0.18 0.02 0.12 0.00 0.00 0.00 0.01 0.11 0.07
3.4: 0.19 0.03 0.10 0.00 0.00 0.00 0.02 0.09 0.10
3.6: 0.34 0.05 0.17 0.00 0.00 0.00 0.05 0.18 0.17
3.8: 0.35 0.05 0.11 0.00 0.00 0.00 0.08 0.19 0.15
4.0: 0.38 0.07 0.15 0.00 0.00 0.00 0.07 0.18 0.20
4.2: 0.24 0.05 0.13 0.00 0.00 0.00 0.03 0.10 0.14
4.4: 0.35 0.07 0.15 0.00 0.00 0.00 0.05 0.18 0.17
4.6: 0.57 0.12 0.15 0.01 0.01 0.00 0.12 0.30 0.27
4.8: 0.53 0.11 0.10 0.02 0.01 0.00 0.13 0.25 0.28
5.0: 0.52 0.12 0.16 0.02 0.01 0.00 0.09 0.24 0.28
5.2: 0.34 0.08 0.11 0.01 0.01 0.00 0.05 0.18 0.15
5.4: 0.25 0.06 0.11 0.01 0.00 0.00 0.02 0.12 0.13
5.6: 0.24 0.06 0.09 0.01 0.01 0.00 0.02 0.09 0.15
5.8: 0.22 0.04 0.06 0.02 0.01 0.00 0.02 0.07 0.15
6.0: 0.17 0.03 0.03 0.03 0.01 0.00 0.01 0.07 0.11
6.2: 0.14 0.02 0.00 0.04 0.01 0.00 0.01 0.07 0.07
6.4: 0.20 0.02 0.00 0.05 0.03 0.00 0.01 0.10 0.09
6.6: 0.27 0.02 0.00 0.08 0.03 0.00 0.01 0.14 0.13
6.8: 0.38 0.03 0.01 0.13 0.05 0.00 0.01 0.20 0.19
7.0: 0.49 0.03 0.01 0.16 0.07 0.00 0.01 0.25 0.24
7.2: 0.59 0.04 0.01 0.21 0.08 0.00 0.02 0.30 0.29
7.4: 0.59 0.04 0.01 0.20 0.08 0.00 0.02 0.29 0.30
7.6: 0.55 0.04 0.01 0.18 0.08 0.00 0.01 0.27 0.27
7.8: 0.58 0.05 0.01 0.21 0.08 0.00 0.01 0.30 0.28
8.0: 0.76 0.08 0.01 0.28 0.12 0.01 0.01 0.39 0.38
8.2: 0.68 0.08 0.01 0.21 0.12 0.01 0.01 0.33 0.35
8.4: 0.47 0.05 0.01 0.13 0.09 0.01 0.01 0.22 0.25
8.6: 0.32 0.04 0.00 0.08 0.06 0.01 0.00 0.16 0.16
8.8: 0.26 0.03 0.00 0.05 0.05 0.01 0.00 0.12 0.13
9.0: 0.12 0.01 0.00 0.01 0.03 0.01 0.00 0.06 0.07
9.2: 0.08 0.01 0.00 0.00 0.01 0.01 0.00 0.04 0.04
9.4: 0.13 0.01 0.00 0.00 0.01 0.03 0.00 0.07 0.06
9.6: 0.23 0.01 0.00 0.01 0.00 0.09 0.00 0.12 0.11
9.8: 0.42 0.02 0.00 0.01 0.01 0.21 0.00 0.22 0.20
10.0: 0.71 0.03 0.01 0.01 0.01 0.42 0.00 0.38 0.34
10.2: 0.68 0.02 0.01 0.01 0.01 0.43 0.00 0.32 0.36
10.4: 0.49 0.02 0.00 0.01 0.01 0.31 0.00 0.23 0.25

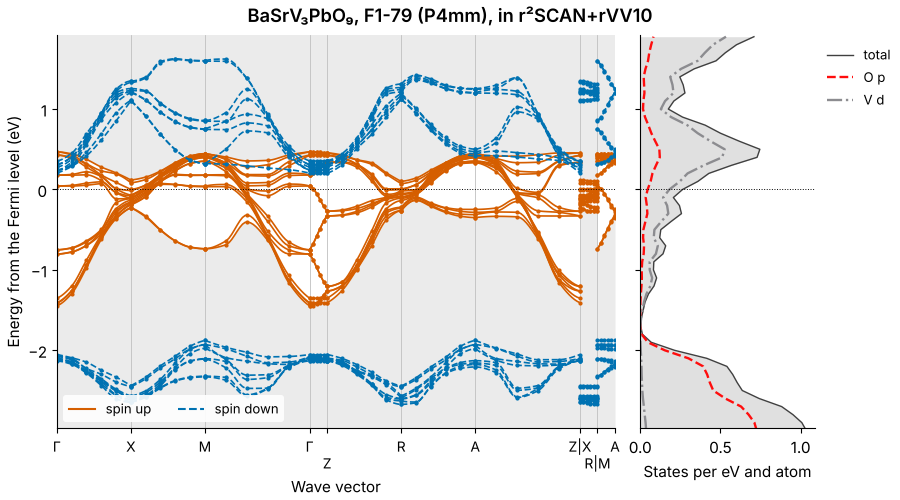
Bands and density of states of F1-79, in its cell of 60 atoms. It is a metal. Dots are calculated levels and lines join them in order of energy; only 16 bands round the Fermi level were kept for each spin, and any others lie in the grey areas.
